# The vibrations of Na4Li4In5Cu5P6

The nominal charges in Na4Li4In5Cu5P6 are Na +1, Li +1, In +1, Cu +1 and P -3. These are the harmonic vibrations of its low states, in a learned interatomic potential.

## S1, at 0.0 meV/atom

Harmonic phonons, in a supercell of 144 atoms: the mean frequency is 5.69 THz and the highest 13.74 THz.
At the few wave vectors tested for instability, no mode lies below 0.3i THz.
The zero-point energy is 35.3 meV/atom. The vibrational free energy is -17.2 meV/atom at 300 K and -316.2 at 900 K, with entropies of 3.92 and 7.11 k per atom.

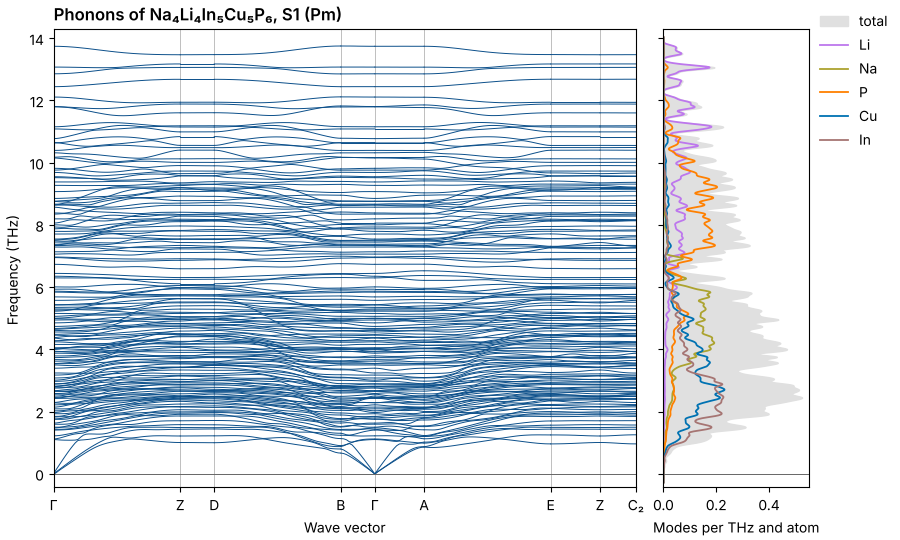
The phonon dispersion of S1, the lowest state, and its density of states by element, from finite displacements in a supercell of 768 atoms in the learned potential, with no splitting of longitudinal and transverse optical modes at Γ. No branch is imaginary. The top tenth of the frequency range, which ends near 13.8 THz, is 93% Li by kinetic energy, and the lowest 15% of the modes are 53% In and 34% Cu.

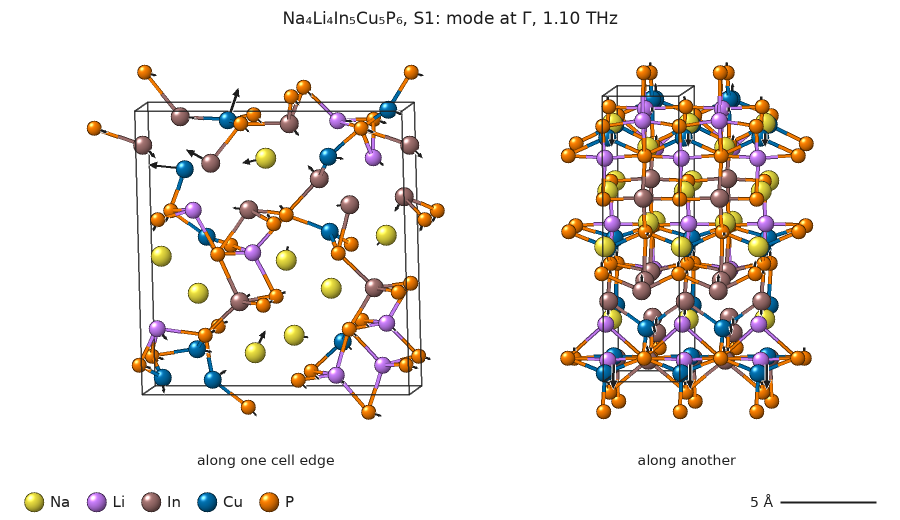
The lowest optical mode at Γ, in S1: 1.10 THz (37 cm⁻¹). By kinetic energy it is 49% Cu and 41% In. The arrows give the atoms' displacements, much enlarged and seen along two edges of the cell. Those under 15% of the largest are left out.

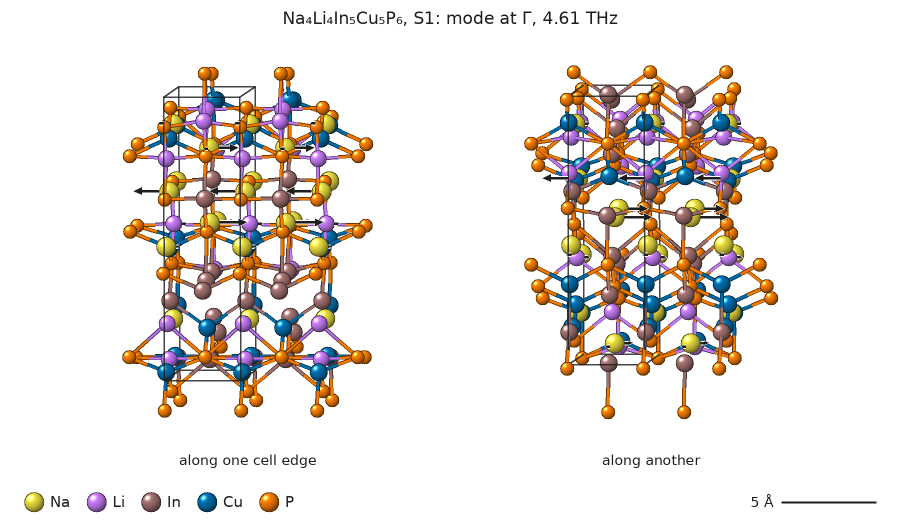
The mode at Γ in which Na carries most of the motion, in S1: 4.61 THz (154 cm⁻¹). By kinetic energy it is 93% Na. The arrows give the atoms' displacements, much enlarged and seen along two edges of the cell. Those under 15% of the largest are left out.

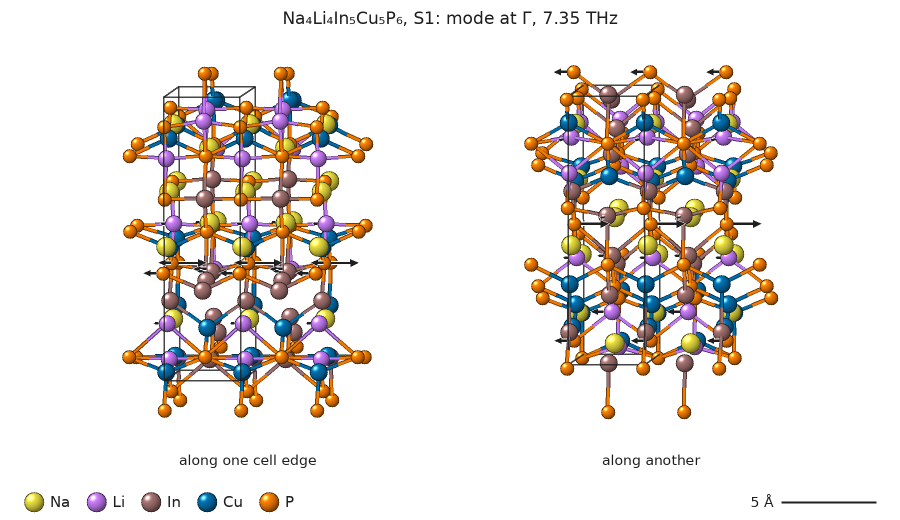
The mode at Γ in which P carries most of the motion, in S1: 7.35 THz (245 cm⁻¹). By kinetic energy it is 80% P and 12% In. The arrows give the atoms' displacements, much enlarged and seen along two edges of the cell. Those under 15% of the largest are left out.

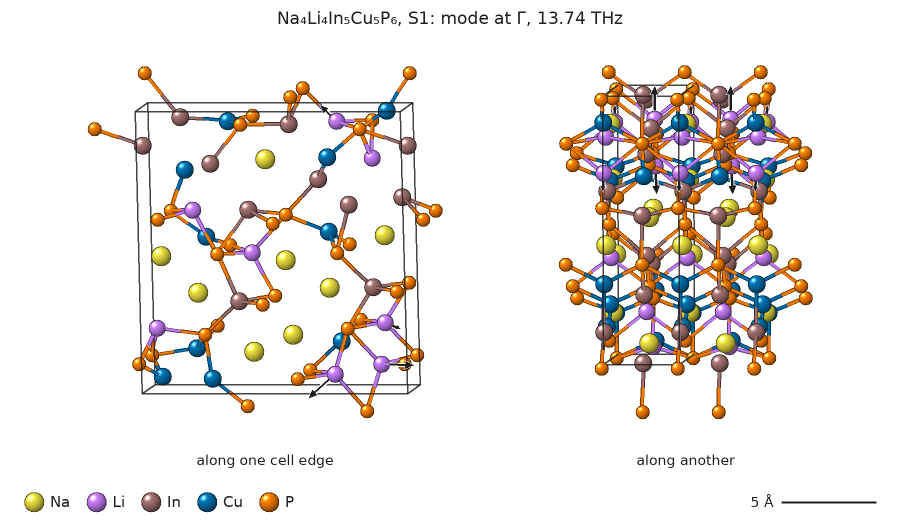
The highest mode at Γ, in S1: 13.74 THz (458 cm⁻¹). By kinetic energy it is 95% Li. The arrows give the atoms' displacements, much enlarged and seen along two edges of the cell. Those under 15% of the largest are left out.

## S3, at +2.4 meV/atom

Harmonic phonons, in a supercell of 144 atoms: the mean frequency is 5.69 THz and the highest 13.82 THz.
At the few wave vectors tested for instability, no mode lies below 0.3i THz.
The zero-point energy is 35.3 meV/atom. The vibrational free energy is -16.9 meV/atom at 300 K and -315.4 at 900 K, with entropies of 3.91 and 7.10 k per atom.

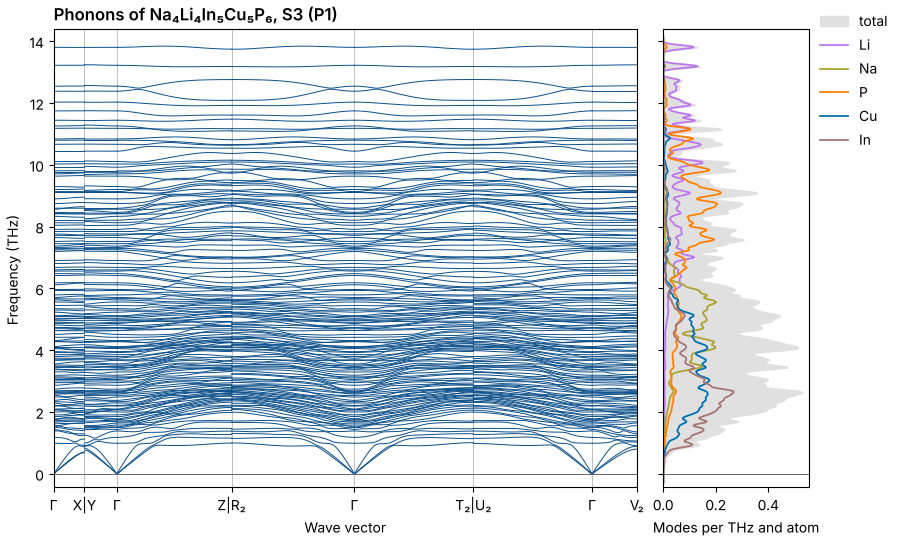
The phonon dispersion of S3, at +2.4 meV/atom, and its density of states by element, from finite displacements in a supercell of 768 atoms in the learned potential, with no splitting of longitudinal and transverse optical modes at Γ. No branch is imaginary. The top tenth of the frequency range, which ends near 13.9 THz, is 89% Li by kinetic energy, and the lowest 15% of the modes are 57% In and 31% Cu.

## S4, at +2.5 meV/atom

Harmonic phonons, in a supercell of 144 atoms: the mean frequency is 5.67 THz and the highest 12.88 THz.
At the few wave vectors tested for instability, no mode lies below 0.3i THz.
The zero-point energy is 35.2 meV/atom. The vibrational free energy is -17.3 meV/atom at 300 K and -316.6 at 900 K, with entropies of 3.93 and 7.11 k per atom.

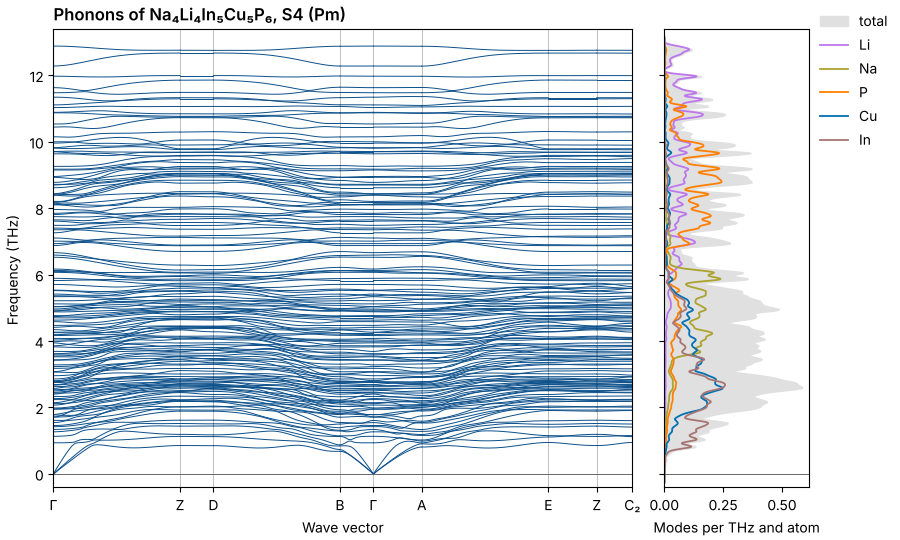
The phonon dispersion of S4, at +2.5 meV/atom, and its density of states by element, from finite displacements in a supercell of 768 atoms in the learned potential, with no splitting of longitudinal and transverse optical modes at Γ. No branch is imaginary. The top tenth of the frequency range, which ends near 12.9 THz, is 89% Li by kinetic energy, and the lowest 15% of the modes are 55% In and 32% Cu.
